# Local structure and the atoms' vibrations: CaTi2V4O15, polymorph S12

The nominal charges in CaTi2V4O15 are Ca +2, Ti +4, V +5 and O -2.

The phonons here are calculated in the learned interatomic potential that was used for the structure search.

Total scattering and X-ray absorption fine structure see distances between atoms, blurred by vibration. Neighbours tend to move together, so the blur is less than their separate motions would give. For two atoms joined by the unit vector d, the mean square relative displacement is σ² = d·U₁·d + d·U₂·d − 2⟨(d·u₁)(d·u₂)⟩, where U is an atom's own mean square displacement and the last term is summed over all the phonons with their phases.

## Polymorph S12

The phonons are the learned potential's, from a supercell of 2486 atoms and a mesh of 12×8×8 wave vectors. Distances are those of its static structure, with no thermal expansion.

### Near contacts

Each row is a set of contacts that symmetry makes equal, in the first shell of its two elements. Two elements are listed if their shortest distance is within 1.25 times the larger of their nearest-neighbour distances. A shell ends at the widest gap in their distances that begins within 1.35 times the shortest. σ² is in Å². The last column is the share of the two atoms' separate motion at 300 K that their moving together removes.

| Pair | Length (Å) | In the primitive cell | σ² at 20 K | σ² at 100 K | σ² at 200 K | σ² at 300 K | σ² at 450 K | σ² at 600 K | Correlation |
| --- | --- | --- | --- | --- | --- | --- | --- | --- | --- |
| Ca–O | 2.372 | 2 | 0.0042 | 0.0046 | 0.0060 | 0.0078 | 0.0108 | 0.0139 | 55% |
| Ca–O | 2.424 | 2 | 0.0048 | 0.0054 | 0.0073 | 0.0097 | 0.0137 | 0.0179 | 51% |
| Ca–O | 2.468 | 2 | 0.0063 | 0.0073 | 0.0105 | 0.0144 | 0.0206 | 0.0270 | 50% |
| Ca–O | 2.563 | 2 | 0.0073 | 0.0094 | 0.0147 | 0.0207 | 0.0300 | 0.0396 | 24% |
| Ti–O | 1.794 | 2 | 0.0026 | 0.0028 | 0.0033 | 0.0040 | 0.0053 | 0.0067 | 73% |
| Ti–O | 1.911 | 2 | 0.0032 | 0.0034 | 0.0042 | 0.0053 | 0.0072 | 0.0092 | 69% |
| Ti–O | 1.919 | 2 | 0.0032 | 0.0034 | 0.0041 | 0.0051 | 0.0069 | 0.0088 | 70% |
| Ti–O | 1.975 | 2 | 0.0035 | 0.0037 | 0.0045 | 0.0056 | 0.0076 | 0.0097 | 68% |
| Ti–O | 1.998 | 2 | 0.0035 | 0.0039 | 0.0050 | 0.0066 | 0.0091 | 0.0117 | 61% |
| Ti–O | 2.093 | 2 | 0.0043 | 0.0049 | 0.0067 | 0.0090 | 0.0126 | 0.0164 | 47% |
| V–O | 1.621 | 2 | 0.0014 | 0.0014 | 0.0015 | 0.0015 | 0.0016 | 0.0018 | 91% |
| V–O | 1.687 | 2 | 0.0018 | 0.0018 | 0.0019 | 0.0021 | 0.0025 | 0.0030 | 88% |
| V–O | 1.693 | 2 | 0.0018 | 0.0019 | 0.0020 | 0.0021 | 0.0025 | 0.0030 | 87% |
| V–O | 1.696 | 2 | 0.0018 | 0.0018 | 0.0019 | 0.0020 | 0.0024 | 0.0028 | 84% |
| V–O | 1.710 | 2 | 0.0018 | 0.0018 | 0.0019 | 0.0021 | 0.0024 | 0.0029 | 87% |
| V–O | 1.748 | 2 | 0.0019 | 0.0020 | 0.0021 | 0.0023 | 0.0027 | 0.0033 | 85% |
| V–O | 1.760 | 2 | 0.0020 | 0.0020 | 0.0021 | 0.0023 | 0.0027 | 0.0033 | 88% |
| V–O | 1.809 | 2 | 0.0022 | 0.0022 | 0.0024 | 0.0026 | 0.0032 | 0.0039 | 84% |

Where a shell is narrow, a measurement sees its thermal σ² and the static variance of its lengths added together. By kind, and split at any gap of over 0.2 Å, these are:

| Pair | Contacts in the primitive cell | Mean length (Å) | Static variance (Å²) | Thermal σ² at 20 K (Å²) | At 300 K | Range of lengths (Å) | Range of σ² at 300 K |
| --- | --- | --- | --- | --- | --- | --- | --- |
| Ca–O | 8 | 2.457 | 0.0049 | 0.0057 | 0.0131 | 2.372 to 2.563 | 0.0078 to 0.0207 |
| Ti–O | 12 | 1.948 | 0.0084 | 0.0034 | 0.0059 | 1.794 to 2.093 | 0.0040 to 0.0090 |
| V–O | 16 | 1.715 | 0.0028 | 0.0018 | 0.0021 | 1.621 to 1.809 | 0.0015 to 0.0026 |

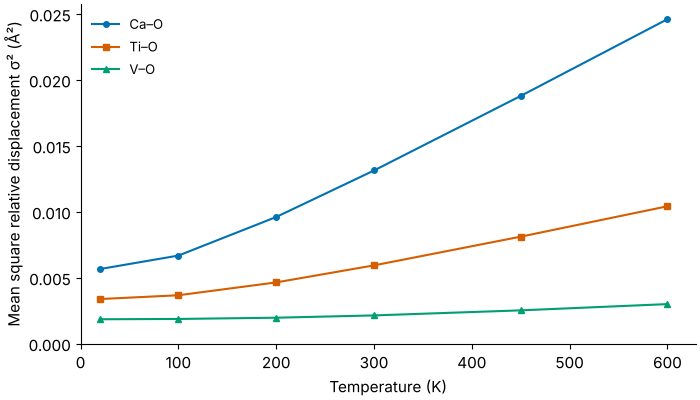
The mean σ² of each kind of near contact in S12. A stiff bond has a small value that rises slowly.

### Pair distribution

Every pair within 13.5 Å adds a Gaussian of variance σ² at its distance. With ρᵢⱼ(r) the pairs of two elements per Å and per atom, each counted from both of its atoms, ρ the atoms per Å³ and w an element's weight, G(r) = Σ wᵢ·wⱼ·ρᵢⱼ(r)/(⟨w⟩²·r) − 4πr·ρ. Here ρ = 1/14.278. For X-rays w is taken as the atomic number, and for neutrons it is the natural element's scattering length in pymatgen's table. That length is negative for Ti and V, whose pairs with the other elements give negative peaks. At 300 K, in 1/Å²:

| r (Å) | X-rays | neutrons |
| --- | --- | --- |
| 1.20 | −1.06 | −1.06 |
| 1.30 | −1.14 | −1.14 |
| 1.40 | −1.23 | −1.23 |
| 1.50 | −1.31 | −1.32 |
| 1.60 | 0.33 | −1.65 |
| 1.70 | 4.41 | −2.58 |
| 1.80 | 2.03 | −3.32 |
| 1.90 | 0.50 | −4.15 |
| 2.00 | 0.09 | −4.05 |
| 2.10 | −1.05 | −2.82 |
| 2.20 | −1.59 | −2.01 |
| 2.30 | −1.44 | −1.03 |
| 2.40 | −1.13 | −0.22 |
| 2.50 | −1.24 | 0.37 |
| 2.60 | −1.00 | 3.61 |
| 2.70 | −0.43 | 8.21 |
| 2.80 | −0.35 | 9.55 |
| 2.90 | −1.14 | 5.50 |
| 3.00 | −1.92 | 0.68 |
| 3.10 | −1.61 | −1.35 |
| 3.20 | −0.80 | −1.82 |
| 3.30 | 0.07 | −1.64 |
| 3.40 | 1.34 | −1.41 |
| 3.50 | 1.33 | −1.34 |
| 3.60 | 0.48 | −1.18 |
| 3.70 | −0.03 | −1.21 |
| 3.80 | 0.54 | −0.55 |
| 3.90 | 0.55 | −0.04 |
| 4.00 | −0.10 | −1.02 |
| 4.10 | −0.11 | −1.58 |
| 4.20 | 0.52 | −1.73 |
| 4.30 | 1.02 | −1.52 |
| 4.40 | 1.25 | −0.72 |
| 4.50 | 1.13 | −0.04 |
| 4.60 | 0.32 | −0.24 |
| 4.70 | −0.65 | −0.63 |
| 4.80 | −0.67 | −0.43 |
| 4.90 | −0.03 | 0.32 |
| 5.00 | 0.25 | 1.14 |
| 5.10 | −0.28 | 1.77 |
| 5.20 | −0.18 | 2.51 |
| 5.30 | 1.13 | 3.49 |
| 5.40 | 1.68 | 3.56 |
| 5.50 | 0.95 | 2.06 |
| 5.60 | 0.56 | −0.43 |
| 5.70 | 0.06 | −2.45 |
| 5.80 | −0.68 | −2.84 |
| 5.90 | −0.81 | −2.14 |
| 6.00 | −0.54 | −1.34 |
| 6.10 | −0.45 | −0.84 |
| 6.20 | −0.71 | −0.39 |
| 6.30 | −0.58 | 0.18 |
| 6.40 | 0.10 | 0.58 |
| 6.50 | 0.40 | 0.42 |
| 6.60 | 0.00 | 0.02 |
| 6.70 | −0.57 | 0.05 |
| 6.80 | −0.86 | 0.22 |
| 6.90 | −0.68 | 0.15 |
| 7.00 | −0.91 | −0.12 |
| 7.10 | −1.08 | −0.12 |
| 7.20 | −0.71 | 0.13 |
| 7.30 | −0.59 | 0.16 |
| 7.40 | −0.52 | −0.31 |
| 7.50 | −0.62 | −0.98 |
| 7.60 | −0.84 | −1.27 |
| 7.70 | −0.68 | −0.74 |
| 7.80 | −0.12 | 0.41 |
| 7.90 | 0.63 | 1.54 |
| 8.00 | 1.76 | 1.90 |

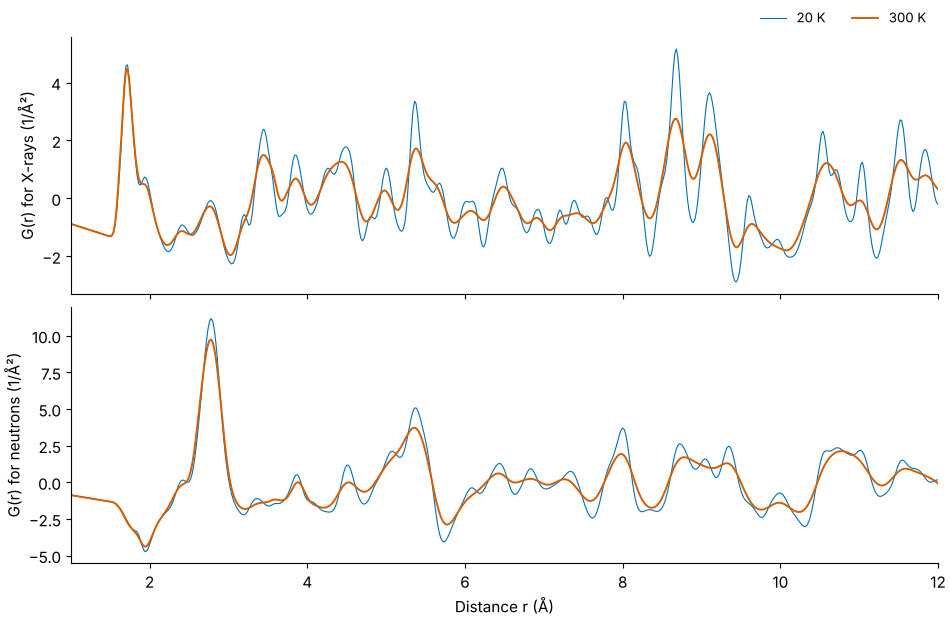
The reduced pair distribution function of S12 at 20 and 300 K, weighted for X-rays and for neutrons. The peaks' widths come from harmonic vibration alone, with no instrument's blur.

### Kinetic energies and isotopes

An atom's kinetic energy K is half of its share of every mode's energy, and its mean force constant is its mass times its mean square angular frequency. K exceeds the classical 3kT/2 by an amount that, when hot, goes as the force constant over the mass, so among one element's sites the stiffest draws the heavy isotopes most. Modes too soft to count elsewhere are given their classical energy here. For a nominal isotope one unit heavier than the element's mean mass m, whether or not it has one, ln β = (K/kT − 3/2)/(m + 1), to first order in the mass. For the first site below at 300 K that is (54.452/25.852 − 1.5)/(16.00 + 1) = 35.67×10⁻³. Between two phases at equilibrium the difference of their 1000 ln β is the vibrational part of the fractionation, per thousand. In the heaviest elements the nucleus's size matters more.

| Element | Atoms | Nearest neighbour (Å) | K at 20 K (meV) | K at 300 K | K at 600 K | Force constant (N/m) | 1000 ln β at 300 K | At 600 K |
| --- | --- | --- | --- | --- | --- | --- | --- | --- |
| O | 2 | 1.693 | 38.539 | 54.452 | 86.553 | 242 | 35.67 | 10.24 |
| O | 2 | 1.621 | 39.548 | 55.922 | 87.618 | 274 | 39.01 | 11.45 |
| O | 2 | 1.760 | 38.882 | 54.422 | 86.401 | 236 | 35.60 | 10.06 |
| O | 2 | 1.687 | 39.338 | 54.831 | 86.761 | 248 | 36.53 | 10.47 |
| O | 1 | 1.794 | 36.423 | 53.007 | 85.659 | 218 | 32.38 | 9.22 |
| O | 2 | 1.696 | 40.802 | 55.088 | 86.814 | 248 | 37.11 | 10.53 |
| O | 2 | 1.710 | 39.074 | 54.503 | 86.511 | 240 | 35.78 | 10.19 |
| O | 2 | 1.748 | 40.081 | 54.308 | 86.243 | 231 | 35.34 | 9.88 |
| Ca | 1 | 2.372 | 18.874 | 42.237 | 79.334 | 114 | 3.26 | 0.84 |
| Ti | 2 | 1.794 | 26.778 | 46.535 | 81.720 | 325 | 6.14 | 1.65 |
| V | 2 | 1.621 | 37.993 | 54.438 | 86.491 | 763 | 11.66 | 3.33 |
| V | 2 | 1.687 | 39.046 | 54.780 | 86.607 | 770 | 11.92 | 3.37 |

## Limits

As a test, six supercells were drawn from the harmonic phonons' own distribution of displacements, with zero-point motion. This is the rms force that the harmonic constants miss in them, as a share of the whole, at the first of 100, 300 and 600 K where it passes 40%. The test's supercell is smaller than the phonons', and has harmonic constants of its own. A large share need not shift an element's mean frequency much.

| T (K) | All atoms of S12 | O | Ca | Ti | V |
| --- | --- | --- | --- | --- | --- |
| 600 | 37% | 38% | 50% | 48% | 32% |

The motion is harmonic, so the peaks are symmetric. These values have no error bar of their own. With the force constants interpolated between the supercell's own wave vectors, S12 has imaginary modes down to 0.71i THz, which are left out of any sum that meets them. At q = (2/11, 0, 1/11) in the conventional cell's reciprocal axes, interpolation gives 0.71i THz, and a supercell that holds that wave vector gives 0.63 THz. So that mode is an artefact of the interpolation. False softness tends to overstate the atoms' thermal motion, and makes other values that hang on the lowest modes less sure. For Ca in S12 50% of the rms force isn't harmonic at 600 K, so that element's motion is rough from there. No separate long-range electric term is added to the phonons, so the splitting of longitudinal from transverse optical modes is missing at Γ and rough near it.

Further known sources of error: the form of the fit or interpolation.
